# Charges and bonding: Ba5VSe4N2, polymorph S1

The nominal charges in Ba5VSe4N2 are Ba +2, V +4, Se -2 and N -3.

It is one ordered structure, in space group P21.

Bader's analysis divides space at the surfaces across which the electron density has no gradient, so that each nucleus has a basin. The basins were found in the density of all electrons, rebuilt from the projector-augmented waves, with the weights of Yu and Trinkle in critic2. The smooth valence density was then added up in them, since a grid can't resolve the cusps at the nuclei.

The cell has 24 atoms, and these vectors in Å, which fix the axes x, y and z and all fractional coordinates: a₁ = (0.0000, -6.4182, 0.0000); a₂ = (-6.6571, 0.0000, 0.0179); a₃ = (0.8487, 0.0000, -16.6414). The density is that of r²SCAN+rVV10 in VASP at 600 eV, on a 4×4×2 mesh of k-points, and is tabulated on a grid of 96×96×240 points. A Hubbard U − J of 1.8 eV on the d shell of V is added, as calculated in VASP for this composition, chosen within the range tried to match HSE06's moment, and the structure is kept as it was relaxed, without a U and with the relaxation's own spins. The spins are in the lowest collinear order that was found for a cell of 24 atoms, with all parallel.

```
       N       E                     dE             d eps       ncg     rms          rms(c)
DAV:   1     0.283627813655E+04    0.28363E+04   -0.78351E+04  9184   0.172E+03
DAV:   2     0.167513760720E+03   -0.26688E+04   -0.26054E+04 16128   0.888E+02
DAV:   3    -0.470639382395E+03   -0.63815E+03   -0.59969E+03 16912   0.442E+02
DAV:   4    -0.572915254051E+03   -0.10228E+03   -0.99814E+02 17272   0.196E+02
DAV:   5    -0.581781314677E+03   -0.88661E+01   -0.87364E+01 17120   0.722E+01
DAV:   6    -0.582767166550E+03   -0.98585E+00   -0.96986E+00 17032   0.177E+01    0.384E+01
DAV:   7    -0.499458444213E+03    0.83309E+02   -0.71315E+01 15584   0.524E+01    0.181E+01
DAV:   8    -0.498126220583E+03    0.13322E+01   -0.29671E+01 16488   0.252E+01    0.156E+01
DAV:   9    -0.497802836624E+03    0.32338E+00   -0.50358E+00 16192   0.212E+01    0.116E+01
DAV:  10    -0.497360964699E+03    0.44187E+00   -0.69886E+00 15112   0.986E+00    0.425E+00
DAV:  11    -0.497581045103E+03   -0.22008E+00   -0.17104E+00 15720   0.974E+00    0.359E+00
DAV:  12    -0.497493280909E+03    0.87764E-01   -0.55735E-01 16576   0.547E+00    0.136E+00
DAV:  13    -0.497504154216E+03   -0.10873E-01   -0.95038E-02 15352   0.166E+00    0.683E-01
DAV:  14    -0.497501598600E+03    0.25556E-02   -0.47078E-02 16368   0.150E+00    0.381E-01
DAV:  15    -0.497500873786E+03    0.72481E-03   -0.16277E-02 15568   0.791E-01    0.288E-01
DAV:  16    -0.497501027021E+03   -0.15324E-03   -0.13052E-02 16888   0.887E-01    0.209E-01
DAV:  17    -0.497500585895E+03    0.44113E-03   -0.23854E-03 15664   0.299E-01    0.200E-01
DAV:  18    -0.497500229436E+03    0.35646E-03   -0.25746E-03 15528   0.267E-01    0.103E-01
DAV:  19    -0.497499974364E+03    0.25507E-03   -0.14552E-03 14912   0.245E-01    0.639E-02
DAV:  20    -0.497500015025E+03   -0.40660E-04   -0.92188E-04 14408   0.114E-01    0.430E-02
DAV:  21    -0.497500026022E+03   -0.10997E-04   -0.17144E-04 13736   0.712E-02    0.373E-02
DAV:  22    -0.497500023371E+03    0.26514E-05   -0.12579E-04 10768   0.733E-02    0.279E-02
DAV:  23    -0.497500036141E+03   -0.12770E-04   -0.12849E-04 12848   0.613E-02    0.210E-02
DAV:  24    -0.497500041161E+03   -0.50196E-05   -0.24698E-05  7056   0.476E-02
   1 F= -.49750004E+03 E0= -.49750004E+03  d E =-.927251E-14  mag=     2.0001
```

This is critic2's table, with the atoms in order of atomic number. Volumes are in bohr³, each of 0.14818 Å³. The last column has the valence electrons in each basin, and the columns cp, ncp and mult, which label the sites, aren't used. Nor are Pop and Lap, the sums of the whole density and its Laplacian, which the cusps spoil.

```
* Integrated atomic properties
# Integrable properties 1 to 4
# Id   cp   ncp   Name  Z   mult     Volume            Pop             Lap          electrons
  1    1    1      N    7   --   1.50339913E+02  8.53522399E+00 -5.83472934E-01  6.54867731E+00
  2    2    2      N    7   --   1.14016148E+02  8.55255389E+00 -1.29162110E-02  6.59025854E+00
  3    3    2      N    7   --   1.14016148E+02  8.55255389E+00 -1.29162110E-02  6.59025854E+00
  4    4    1      N    7   --   1.50339913E+02  8.53522399E+00 -5.83472934E-01  6.54867731E+00
  5    5    3      V    23  --   6.85599668E+01  2.09558310E+01 -3.66289222E-01  1.13499479E+01
  6    6    3      V    23  --   6.85599668E+01  2.09558310E+01 -3.66289222E-01  1.13499479E+01
  7    7    4      Se   34  --   2.91314757E+02  3.98836000E+01 -5.24752658E+00  7.42969801E+00
  8    8    5      Se   34  --   2.57039347E+02  3.54635628E+01  2.09542985E-01  7.35601911E+00
  9    9    5      Se   34  --   2.57039347E+02  3.54635628E+01  2.09542985E-01  7.35601911E+00
  10   10   4      Se   34  --   2.91314757E+02  3.98836000E+01 -5.24752658E+00  7.42969801E+00
  11   11   6      Se   34  --   2.89791777E+02  3.38804366E+01 -1.63823343E+00  7.42648222E+00
  12   12   7      Se   34  --   2.78392070E+02  3.40414526E+01  2.22479882E-01  7.41673856E+00
  13   13   6      Se   34  --   2.89791777E+02  3.38804366E+01 -1.63823343E+00  7.42648222E+00
  14   14   7      Se   34  --   2.78392070E+02  3.40414526E+01  2.22479882E-01  7.41673856E+00
  15   15   8      Ba   56  --   1.94483366E+02  5.23452266E+01  2.04923122E+00  8.57542062E+00
  16   16   9      Ba   56  --   1.90537989E+02  5.33434494E+01  2.77908040E+00  8.57205821E+00
  17   17   9      Ba   56  --   1.90537989E+02  5.33434494E+01  2.77908040E+00  8.57205821E+00
  18   18   8      Ba   56  --   1.94483366E+02  5.23452266E+01  2.04923122E+00  8.57542062E+00
  19   19   10     Ba   56  --   1.85897195E+02  5.25878320E+01  1.38224043E+00  8.57589218E+00
  20   20   10     Ba   56  --   1.85897195E+02  5.25878320E+01  1.38224044E+00  8.57589218E+00
  21   21   11     Ba   56  --   1.92358088E+02  5.36916179E+01  1.93693770E+00  8.55912841E+00
  22   22   12     Ba   56  --   1.86034507E+02  5.25611610E+01 -7.31074235E-01  8.59967897E+00
  23   23   12     Ba   56  --   1.86034507E+02  5.25611610E+01 -7.31074235E-01  8.59967897E+00
  24   24   11     Ba   56  --   1.92358088E+02  5.36916179E+01  1.93693770E+00  8.55912841E+00
------------------------------------------------------------------------------------------------
  Sum                            4.79753024E+03  8.91683896E+02 -4.80948614E-13  1.94000000E+02
```

critic2 took 5.9 s, reading the grids included, with 16 threads (AMD EPYC).

The basins hold 194.000 of the cell's 194 valence electrons, and fill 710.92 of its 710.92 Å³. An atom's charge is the valence count that the calculation gives it, less the electrons N in its basin. Its radius is that of a sphere of the basin's volume.

The moments are sums of VASP's spin density in soft-edged spheres round the atoms, as large as can be without overlapping (radii N 0.78 Å, V 0.78 Å). They miss the spin between the spheres, so they can lie below VASP's projected moments.

| Site | Atoms | Fractional position | Valence | N | Charge (e) | Volume (Å³) | Radius (Å) | Moment in a sphere (μB) |
| --- | --- | --- | --- | --- | --- | --- | --- | --- |
| Ba1 | 2 | 0.022 0.286 0.695 | 10 | 8.575 | +1.425 | 28.82 | 1.90 | 0.00, 0.00 |
| Ba2 | 2 | 0.522 0.247 0.507 | 10 | 8.572 | +1.428 | 28.23 | 1.89 | 0.00, 0.00 |
| Ba3 | 2 | 0.024 0.655 0.094 | 10 | 8.576 | +1.424 | 27.55 | 1.87 | +0.01, +0.01 |
| Ba4 | 2 | 0.021 0.226 0.288 | 10 | 8.559 | +1.441 | 28.50 | 1.89 | 0.00, 0.00 |
| Ba5 | 2 | 0.506 0.171 0.125 | 10 | 8.600 | +1.400 | 27.57 | 1.87 | 0.00, 0.00 |
| V | 2 | 0.519 0.864 0.973 | 13 | 11.350 | +1.650 | 10.16 | 1.34 | +0.74, +0.74 |
| Se1 | 2 | 0.022 0.729 0.291 | 6 | 7.430 | -1.430 | 43.17 | 2.18 | 0.00, 0.00 |
| Se2 | 2 | 0.524 0.637 0.096 | 6 | 7.356 | -1.356 | 38.09 | 2.09 | 0.00, 0.00 |
| Se3 | 2 | 0.022 0.255 0.498 | 6 | 7.426 | -1.426 | 42.94 | 2.17 | 0.00, 0.00 |
| Se4 | 2 | 0.521 0.215 0.314 | 6 | 7.417 | -1.417 | 41.25 | 2.14 | 0.00, 0.00 |
| N1 | 2 | 0.536 0.749 0.878 | 5 | 6.549 | -1.549 | 22.28 | 1.75 | -0.10, -0.10 |
| N2 | 2 | 0.765 0.006 0.002 | 5 | 6.590 | -1.590 | 16.90 | 1.59 | -0.16, -0.16 |

For an error bar the charges were found again in r²SCAN+U with lighter settings: 500 eV, a 2×2×1 mesh, a grid of 80×80×200 points and no rVV10.

```
* Integrated atomic properties
# Integrable properties 1 to 4
# Id   cp   ncp   Name  Z   mult     Volume            Pop             Lap          electrons
  1    1    1      N    7   --   1.50199776E+02  8.55221713E+00  4.97197498E-02  6.54658813E+00
  2    2    2      N    7   --   1.14020458E+02  8.54466701E+00 -1.37235773E-02  6.58811511E+00
  3    3    2      N    7   --   1.14020458E+02  8.54466701E+00 -1.37235773E-02  6.58811511E+00
  4    4    1      N    7   --   1.50199776E+02  8.55221713E+00  4.97197497E-02  6.54658813E+00
  5    5    3      V    23  --   6.86145468E+01  2.02112049E+01 -7.39547148E-01  1.13591127E+01
  6    6    3      V    23  --   6.86145468E+01  2.02112049E+01 -7.39547148E-01  1.13591127E+01
  7    7    4      Se   34  --   2.92089177E+02  3.48638461E+01 -3.61438605E+00  7.44718652E+00
  8    8    5      Se   34  --   2.57484193E+02  5.32473584E+01 -4.13096501E+00  7.36875239E+00
  9    9    5      Se   34  --   2.57484193E+02  5.32473584E+01 -4.13096501E+00  7.36875239E+00
  10   10   4      Se   34  --   2.92089177E+02  3.48638461E+01 -3.61438605E+00  7.44718652E+00
  11   11   6      Se   34  --   2.90498605E+02  3.37937440E+01 -2.43498061E+00  7.44452419E+00
  12   12   7      Se   34  --   2.78975766E+02  3.47237731E+01 -1.66590429E+00  7.43208100E+00
  13   13   6      Se   34  --   2.90498605E+02  3.37937440E+01 -2.43498061E+00  7.44452419E+00
  14   14   7      Se   34  --   2.78975766E+02  3.47237731E+01 -1.66590429E+00  7.43208100E+00
  15   15   8      Ba   56  --   1.93847130E+02  5.83402718E+01  3.61652298E+00  8.55842476E+00
  16   16   9      Ba   56  --   1.89802516E+02  5.16006855E+01  1.10836748E+00  8.55383436E+00
  17   17   9      Ba   56  --   1.89802516E+02  5.16006855E+01  1.10836748E+00  8.55383436E+00
  18   18   8      Ba   56  --   1.93847130E+02  5.83402718E+01  3.61652298E+00  8.55842476E+00
  19   19   10     Ba   56  --   1.85592732E+02  5.29224085E+01  5.85467526E+00  8.56482992E+00
  20   20   10     Ba   56  --   1.85592732E+02  5.29224085E+01  5.85467526E+00  8.56482992E+00
  21   21   11     Ba   56  --   1.91849606E+02  5.22793947E+01  1.43180608E+00  8.54499963E+00
  22   22   12     Ba   56  --   1.85790617E+02  5.18226426E+01  5.38415138E-01  8.59155199E+00
  23   23   12     Ba   56  --   1.85790617E+02  5.18226426E+01  5.38415138E-01  8.59155199E+00
  24   24   11     Ba   56  --   1.91849606E+02  5.22793947E+01  1.43180608E+00  8.54499963E+00
------------------------------------------------------------------------------------------------
  Sum                            4.79753024E+03  9.21804428E+02  1.27720057E-12  1.94000001E+02
```

critic2 took 3.8 s, reading the grids included, with 16 threads (Intel(R) Xeon(R) Processor @ 2.80GHz).

Then they were found with those settings in the hybrid HSE06, with no U.

```
       N       E                     dE             d eps       ncg     rms          rms(c)
DAV:   1    -0.181007732373E+03   -0.18101E+03   -0.81359E+00  2952   0.143E+01    0.386E+00
DAV:   2    -0.181061296884E+03   -0.53565E-01   -0.31352E-01  3772   0.485E+00    0.309E+00
DAV:   3    -0.181055969204E+03    0.53277E-02   -0.49495E-02  3492   0.149E+00    0.237E+00
DAV:   4    -0.181055506198E+03    0.46301E-03   -0.18970E-02  3132   0.766E-01    0.177E+00
DAV:   5    -0.181055850062E+03   -0.34386E-03   -0.58106E-03  2576   0.489E-01    0.133E+00
DAV:   6    -0.181056030739E+03   -0.18068E-03   -0.14757E-03  1608   0.388E-01    0.100E+00
DAV:   7    -0.181056240952E+03   -0.21021E-03   -0.18567E-03  1756   0.339E-01    0.754E-01
DAV:   8    -0.181056453401E+03   -0.21245E-03   -0.97810E-04  1544   0.373E-01    0.569E-01
DAV:   9    -0.181056641865E+03   -0.18846E-03   -0.94511E-04  1560   0.327E-01    0.429E-01
DAV:  10    -0.181056793642E+03   -0.15178E-03   -0.71513E-04  1484   0.343E-01    0.325E-01
DAV:  11    -0.181056915189E+03   -0.12155E-03   -0.58087E-04  1448   0.309E-01    0.247E-01
DAV:  12    -0.181057023808E+03   -0.10862E-03   -0.64429E-04  1464   0.308E-01    0.189E-01
DAV:  13    -0.181057107622E+03   -0.83814E-04   -0.44939E-04  1400   0.270E-01    0.145E-01
DAV:  14    -0.181057169679E+03   -0.62057E-04   -0.33910E-04  1368   0.258E-01
   1 F= -.18105717E+03 E0= -.18105717E+03  d E =-.816486E-16  mag=     2.0000
```

```
* Integrated atomic properties
# Integrable properties 1 to 4
# Id   cp   ncp   Name  Z   mult     Volume            Pop             Lap          electrons
  1    1    1      N    7   --   1.50206151E+02  8.55545061E+00  2.53095757E-02  6.54918142E+00
  2    2    2      N    7   --   1.13984589E+02  8.54125911E+00 -2.02646026E-02  6.58468411E+00
  3    3    2      N    7   --   1.13984264E+02  8.54126564E+00 -2.02610420E-02  6.58468540E+00
  4    4    1      N    7   --   1.50206705E+02  8.55545286E+00  2.53349702E-02  6.54918348E+00
  5    5    3      V    23  --   6.99404772E+01  2.02402131E+01 -8.13291659E-01  1.13878688E+01
  6    6    3      V    23  --   6.99406510E+01  2.02402234E+01 -8.13324116E-01  1.13878837E+01
  7    7    4      Se   34  --   2.92773198E+02  3.48641110E+01 -3.60393712E+00  7.44774236E+00
  8    8    5      Se   34  --   2.57855080E+02  5.32421618E+01 -3.97564406E+00  7.36272862E+00
  9    9    5      Se   34  --   2.57854817E+02  5.32421638E+01 -3.97574894E+00  7.36272995E+00
  10   10   4      Se   34  --   2.92773630E+02  3.48641105E+01 -3.60397823E+00  7.44774507E+00
  11   11   6      Se   34  --   2.91096535E+02  3.37951311E+01 -2.47397418E+00  7.44533045E+00
  12   12   7      Se   34  --   2.79558507E+02  3.47235796E+01 -1.67707138E+00  7.43194481E+00
  13   13   6      Se   34  --   2.91096381E+02  3.37951287E+01 -2.47392464E+00  7.44532346E+00
  14   14   7      Se   34  --   2.79558302E+02  3.47235858E+01 -1.67705744E+00  7.43194260E+00
  15   15   8      Ba   56  --   1.93256313E+02  5.83384403E+01  3.63681964E+00  8.55736395E+00
  16   16   9      Ba   56  --   1.89251950E+02  5.16004002E+01  1.11973118E+00  8.55383634E+00
  17   17   9      Ba   56  --   1.89251960E+02  5.16003976E+01  1.11972449E+00  8.55383773E+00
  18   18   8      Ba   56  --   1.93256446E+02  5.83384386E+01  3.63672848E+00  8.55736335E+00
  19   19   10     Ba   56  --   1.84768600E+02  5.29140346E+01  5.80774638E+00  8.55675812E+00
  20   20   10     Ba   56  --   1.84768231E+02  5.29140286E+01  5.80776082E+00  8.55674577E+00
  21   21   11     Ba   56  --   1.91171619E+02  5.22745249E+01  1.44852720E+00  8.54083309E+00
  22   22   12     Ba   56  --   1.84902111E+02  5.18127990E+01  5.26122832E-01  8.58172872E+00
  23   23   12     Ba   56  --   1.84902139E+02  5.18128000E+01  5.26103134E-01  8.58173023E+00
  24   24   11     Ba   56  --   1.91171589E+02  5.22745225E+01  1.44856871E+00  8.54082991E+00
------------------------------------------------------------------------------------------------
  Sum                            4.79753024E+03  9.21804223E+02  7.35411732E-13  1.94000001E+02
```

The error bar is the root of the sum of the squares of the two changes in each element's mean. It covers the settings and the choice between these two functionals, and not the choice of how to divide space.

| Element | First run (e) | Lighter settings (e) | HSE06 (e) | ± |
| --- | --- | --- | --- | --- |
| Ba | +1.424 | +1.437 | +1.442 | 0.014 |
| V | +1.650 | +1.641 | +1.612 | 0.030 |
| Se | -1.407 | -1.423 | -1.422 | 0.016 |
| N | -1.570 | -1.567 | -1.567 | 0.002 |

Hirshfeld's rule divides space otherwise. It shares the density at each point among the atoms in proportion to their free, neutral densities, and usually gives smaller charges. Here it was applied to the smooth valence density of the first run.

```
* Integrated atomic properties
# Integrable properties 1 to 4
# Id   cp   ncp   Name  Z   mult     Volume            Pop             Lap          electrons
  1    1    1      N    7   --   7.37376327E+01  7.41988583E+00 -1.73199280E+00  5.43660318E+00
  2    2    2      N    7   --   6.22218850E+01  7.35217049E+00 -1.84641097E+00  5.39457179E+00
  3    3    2      N    7   --   6.22218850E+01  7.35217049E+00 -1.84641097E+00  5.39457179E+00
  4    4    1      N    7   --   7.37376327E+01  7.41988583E+00 -1.73199280E+00  5.43660318E+00
  5    5    3      V    23  --   1.32544193E+02  2.23656703E+01  1.31746506E+00  1.27356056E+01
  6    6    3      V    23  --   1.32544193E+02  2.23656703E+01  1.31746506E+00  1.27356056E+01
  7    7    4      Se   34  --   1.76959089E+02  3.87336979E+01 -1.84907871E+00  6.31546485E+00
  8    8    5      Se   34  --   1.62652127E+02  3.42853603E+01 -1.81054863E+00  6.22093146E+00
  9    9    5      Se   34  --   1.62652127E+02  3.42853603E+01 -1.81054863E+00  6.22093146E+00
  10   10   4      Se   34  --   1.76959089E+02  3.87336979E+01 -1.84907871E+00  6.31546485E+00
  11   11   6      Se   34  --   1.78546673E+02  3.27463658E+01 -1.81269925E+00  6.32717191E+00
  12   12   7      Se   34  --   1.73446287E+02  3.29066551E+01 -1.83725121E+00  6.31946743E+00
  13   13   6      Se   34  --   1.78546673E+02  3.27463658E+01 -1.81269925E+00  6.32717191E+00
  14   14   7      Se   34  --   1.73446287E+02  3.29066551E+01 -1.83725121E+00  6.31946743E+00
  15   15   8      Ba   56  --   3.01090332E+02  5.34503347E+01  1.78508893E+00  9.64634648E+00
  16   16   9      Ba   56  --   3.02438515E+02  5.44921561E+01  1.85281472E+00  9.68448754E+00
  17   17   9      Ba   56  --   3.02438515E+02  5.44921561E+01  1.85281472E+00  9.68448754E+00
  18   18   8      Ba   56  --   3.01090332E+02  5.34503347E+01  1.78508893E+00  9.64634648E+00
  19   19   10     Ba   56  --   2.70582341E+02  5.36663867E+01  2.00747073E+00  9.63385336E+00
  20   20   10     Ba   56  --   2.70582341E+02  5.36663867E+01  2.00747073E+00  9.63385336E+00
  21   21   11     Ba   56  --   2.99049547E+02  5.48122661E+01  1.90285264E+00  9.65144907E+00
  22   22   12     Ba   56  --   2.65496502E+02  5.36109985E+01  2.02228949E+00  9.63404731E+00
  23   23   12     Ba   56  --   2.65496502E+02  5.36109985E+01  2.02228949E+00  9.63404731E+00
  24   24   11     Ba   56  --   2.99049547E+02  5.48122661E+01  1.90285264E+00  9.65144907E+00
------------------------------------------------------------------------------------------------
  Sum                            4.79753024E+03  8.91683896E+02  3.09388515E-10  1.94000000E+02
```

critic2 took 18.2 s, reading the grids included, with 16 threads (AMD EPYC).

| Element | Valence | Mean N | Hirshfeld charge (e) | Bader charge (e) |
| --- | --- | --- | --- | --- |
| Ba | 10 | 9.650 | +0.350 | +1.424 |
| V | 13 | 12.736 | +0.264 | +1.650 |
| Se | 6 | 6.296 | -0.296 | -1.407 |
| N | 5 | 5.416 | -0.416 | -1.570 |

The nominal charges are oxidation states that were assumed with the composition, and not calculated, so they need not be this structure's. Against them the mean Bader charges are Ba +1.42 for +2 (71%), V +1.65 for +4 (41%), Se -1.41 for -2 (70%) and N -1.57 for -3 (52%).

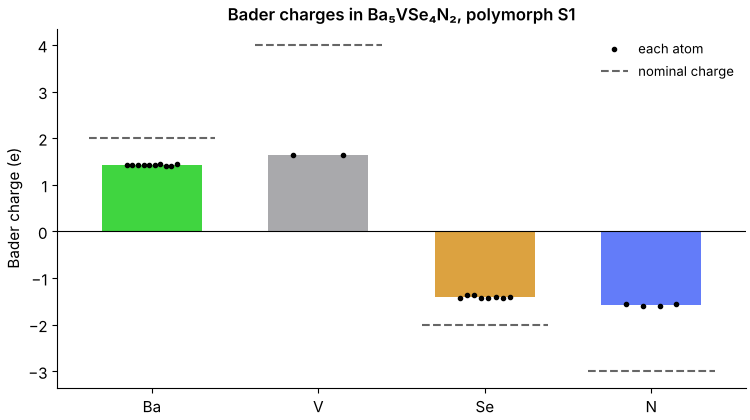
The Bader charge of each atom (dots) and each element's mean (bars), with the assumed nominal charges (dashed).

Neighbours are pairs with no third atom in the sphere that they span, and within 1.2 times either atom's nearest distance, with each distance scaled by the two covalent radii. A contact with under a fifth of the density of the densest one between the same elements is left out, as is one whose line dips twice. Along each pair's straight line the density of all electrons was interpolated, and its least value found. That lies close to the bond critical point of an unbent bond. It is low where closed shells touch, and higher where electrons are shared. Its place divides the distance into two radii.

| Pair | Distance (Å) | In the cell | Least density (e/Å³) | First radius (Å) | Second radius (Å) |
| --- | --- | --- | --- | --- | --- |
| V–N1 | 1.726 | 2 | 1.404 | 0.90 | 0.83 |
| V–N2 | 1.886 | 2 | 0.892 | 0.94 | 0.94 |
| V–N2 | 1.887 | 2 | 0.891 | 0.94 | 0.94 |
| V–Se2 | 2.602 | 2 | 0.321 | 1.14 | 1.46 |
| Ba3–N1 | 2.761 | 2 | 0.216 | 1.49 | 1.27 |
| Ba4–N1 | 2.783 | 2 | 0.210 | 1.47 | 1.31 |
| Ba5–N2 | 2.818 | 4 | 0.210 | 1.49 | 1.32 |
| Ba5–Se4 | 3.153 | 2 | 0.183 | 1.54 | 1.61 |
| Ba5–Se2 | 3.172 | 2 | 0.172 | 1.55 | 1.62 |
| Ba3–Se2 | 3.211 | 2 | 0.164 | 1.57 | 1.64 |
| Ba3–Se2 | 3.212 | 2 | 0.164 | 1.57 | 1.64 |
| Ba2–Se3 | 3.214 | 4 | 0.165 | 1.57 | 1.64 |
| Ba2–Se4 | 3.216 | 2 | 0.161 | 1.58 | 1.64 |
| Ba1–Se1 | 3.219 | 2 | 0.164 | 1.58 | 1.64 |
| Ba1–Se1 | 3.221 | 2 | 0.163 | 1.58 | 1.64 |
| Ba4–Se4 | 3.234 | 2 | 0.159 | 1.58 | 1.65 |
| Ba4–Se4 | 3.244 | 2 | 0.156 | 1.59 | 1.65 |
| Ba1–Se3 | 3.276 | 2 | 0.149 | 1.61 | 1.67 |
| Ba3–Se1 | 3.291 | 2 | 0.141 | 1.61 | 1.68 |
| Ba4–Se1 | 3.313 | 2 | 0.136 | 1.62 | 1.69 |
| Ba2–Se3 | 3.320 | 2 | 0.136 | 1.63 | 1.69 |
| Ba1–Se4 | 3.329 | 2 | 0.134 | 1.63 | 1.70 |
| Ba1–Se4 | 3.335 | 2 | 0.133 | 1.63 | 1.70 |
| Ba2–Se3 | 3.339 | 2 | 0.132 | 1.64 | 1.70 |
| Ba4–Se1 | 3.344 | 2 | 0.130 | 1.64 | 1.71 |
| Ba2–Se1 | 3.357 | 2 | 0.128 | 1.64 | 1.71 |
| Ba4–Se3 | 3.484 | 2 | 0.101 | 1.71 | 1.78 |
| Ba1–Se2 | 3.506 | 2 | 0.096 | 1.72 | 1.79 |
| Ba5–Se2 | 3.559 | 2 | 0.091 | 1.71 | 1.85 |
| Ba3–Se2 | 3.623 | 2 | 0.081 | 1.74 | 1.88 |
| Ba5–V | 3.166 | 2 | 0.119 | 1.71 | 1.46 |
| Ba3–V | 3.448 | 2 | 0.091 | 1.79 | 1.66 |
| Ba3–Ba5 | 3.886 | 2 | 0.038 | 1.94 | 1.94 |
| Ba4–Ba5 | 4.284 | 2 | 0.029 | 2.14 | 2.14 |
| Ba1–Ba5 | 4.392 | 2 | 0.026 | 2.20 | 2.20 |
| Ba1–Ba2 | 4.473 | 2 | 0.030 | 2.24 | 2.24 |
| Ba1–Ba2 | 4.474 | 2 | 0.030 | 2.24 | 2.24 |
| Ba1–Ba4 | 4.558 | 2 | 0.030 | 2.28 | 2.28 |
| Ba1–Ba4 | 4.574 | 2 | 0.030 | 2.29 | 2.29 |
| Ba1–Ba5 | 4.582 | 2 | 0.029 | 2.25 | 2.34 |
| Ba2–Ba2 | 4.592 | 2 | 0.031 | 2.30 | 2.30 |

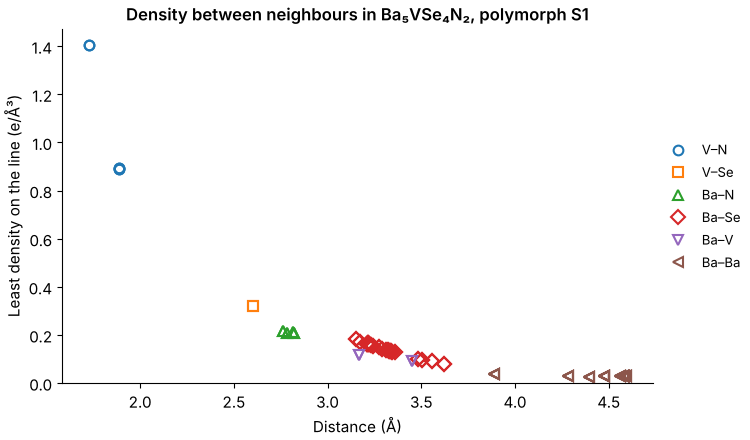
The least electron density on the straight line between each pair of neighbours, against their distance.

This is the density in e/Å³ along the densest contact of each pair of elements, against the share of the way from the first atom to the second.

| Share | V–N, 1.73 Å | V–Se, 2.60 Å | Ba–N, 2.76 Å | Ba–Se, 3.15 Å | Ba–V, 3.17 Å | Ba–Ba, 3.89 Å |
| --- | --- | --- | --- | --- | --- | --- |
| 0.15 | 20.4 | 10.7 | 23.9 | 13.6 | 13.3 | 5.05 |
| 0.20 | 12.4 | 5.61 | 6.48 | 3.6 | 3.56 | 1.85 |
| 0.25 | 9.06 | 2.42 | 2.6 | 1.75 | 1.73 | 0.936 |
| 0.30 | 5.85 | 1.03 | 1.51 | 1.01 | 0.985 | 0.435 |
| 0.35 | 3.59 | 0.506 | 0.923 | 0.56 | 0.535 | 0.191 |
| 0.40 | 2.29 | 0.343 | 0.548 | 0.317 | 0.29 | 0.0872 |
| 0.45 | 1.66 | 0.323 | 0.334 | 0.208 | 0.173 | 0.0478 |
| 0.50 | 1.42 | 0.367 | 0.235 | 0.184 | 0.127 | 0.0379 |
| 0.55 | 1.45 | 0.454 | 0.218 | 0.219 | 0.12 | 0.0477 |
| 0.60 | 1.67 | 0.591 | 0.27 | 0.304 | 0.141 | 0.0868 |
| 0.65 | 2.04 | 0.789 | 0.395 | 0.449 | 0.203 | 0.191 |
| 0.70 | 2.55 | 1.09 | 0.637 | 0.677 | 0.394 | 0.436 |
| 0.75 | 3.17 | 1.77 | 1.07 | 1.04 | 1.03 | 0.947 |
| 0.80 | 3.89 | 4.56 | 1.78 | 1.97 | 2.98 | 1.88 |
| 0.85 | 5.67 | 18.6 | 2.77 | 7.37 | 7.94 | 5.08 |

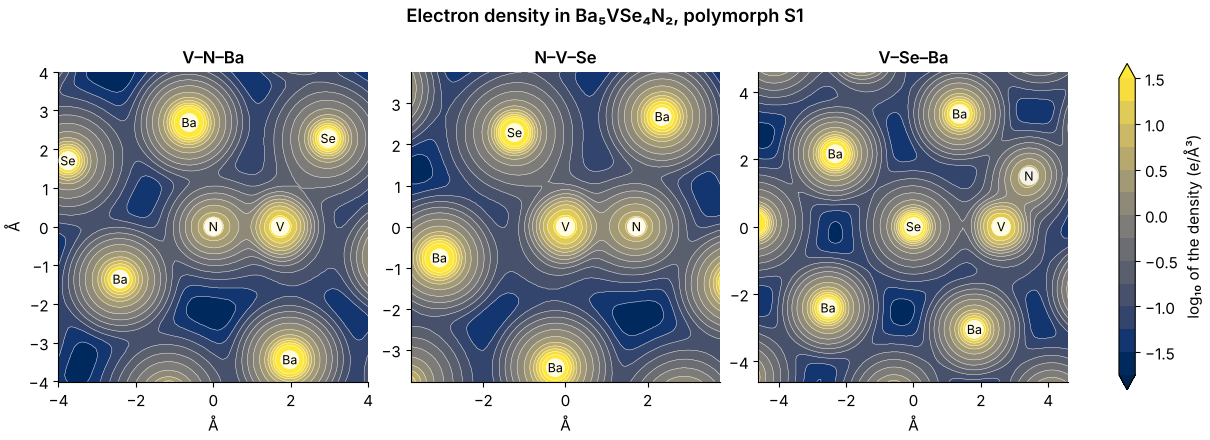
The density of all electrons in planes through V–N–Ba, N–V–Se and V–Se–Ba, with contours a quarter of a decade apart. Atoms within 0.35 Å of a plane are labelled.

The electron localisation function, ELF, is near 1 where electrons pair, 0.5 in a uniform gas, and near 0 between closed shells. It was found from the smooth valence orbitals, as the mean of the two spins', on a grid of 40×40×100 points, so it is only qualitative near a nucleus, and means nothing inside the cores. These are its values along the same lines.

| Share | V–N | V–Se | Ba–N | Ba–Se | Ba–V | Ba–Ba |
| --- | --- | --- | --- | --- | --- | --- |
| 0.25 | 0.73 | 0.60 | 0.88 | 0.88 | 0.89 | 0.88 |
| 0.30 | 0.71 | 0.33 | 0.89 | 0.85 | 0.85 | 0.79 |
| 0.35 | 0.60 | 0.14 | 0.85 | 0.70 | 0.71 | 0.52 |
| 0.40 | 0.45 | 0.12 | 0.67 | 0.38 | 0.38 | 0.15 |
| 0.45 | 0.35 | 0.28 | 0.35 | 0.15 | 0.13 | 0.03 |
| 0.50 | 0.38 | 0.57 | 0.14 | 0.15 | 0.06 | 0.01 |
| 0.55 | 0.53 | 0.78 | 0.13 | 0.38 | 0.06 | 0.03 |
| 0.60 | 0.70 | 0.85 | 0.32 | 0.67 | 0.05 | 0.13 |
| 0.65 | 0.80 | 0.86 | 0.58 | 0.81 | 0.06 | 0.49 |
| 0.70 | 0.81 | 0.85 | 0.75 | 0.85 | 0.14 | 0.79 |
| 0.75 | 0.76 | 0.81 | 0.81 | 0.85 | 0.43 | 0.90 |

| Pair | Mean ELF where the density is least |
| --- | --- |
| V–N | 0.33 |
| V–Se | 0.23 |
| Ba–N | 0.12 |
| Ba–Se | 0.11 |
| Ba–V | 0.08 |
| Ba–Ba | 0.03 |

Its maxima above 0.6 that lie over 0.45 Å from every nucleus mark bonding pairs, lone pairs, or the closed outer shell of an anion or a cation. One this close to a heavy atom can lie inside its core. In a void with almost no density the function is unreliable. Those over 0.5 Å beyond the nearest atom's covalent radius aren't listed. This is the highest beside each site.

| Nearest site | ELF | Fractional position | Distance (Å) | Next nearest | Its distance (Å) |
| --- | --- | --- | --- | --- | --- |
| Ba5 | 0.92 | 0.000 0.775 0.920 | 0.85 | N2 | 2.50 |
| Ba4 | 0.91 | 0.925 0.175 0.260 | 0.83 | N1 | 2.48 |
| Ba3 | 0.91 | 0.025 0.775 0.110 | 0.83 | V | 2.84 |
| Ba1 | 0.91 | 0.125 0.325 0.670 | 0.82 | Se1 | 2.66 |
| Ba2 | 0.91 | 0.100 0.825 0.520 | 0.81 | Se3 | 2.78 |
| Se2 | 0.89 | 0.150 0.400 0.890 | 0.88 | Ba3 | 2.45 |
| N1 | 0.89 | 0.050 0.300 0.160 | 0.70 | Ba4 | 2.23 |
| Se4 | 0.87 | 0.975 0.825 0.640 | 0.88 | Ba2 | 2.49 |
| Se3 | 0.87 | 0.150 0.225 0.480 | 0.89 | Ba2 | 2.44 |
| Se1 | 0.87 | 0.900 0.775 0.310 | 0.90 | Ba1 | 2.46 |
| N2 | 0.86 | 0.675 0.000 0.020 | 0.66 | V | 1.54 |
| V | 0.82 | 0.525 0.900 0.000 | 0.50 | N2 | 1.69 |

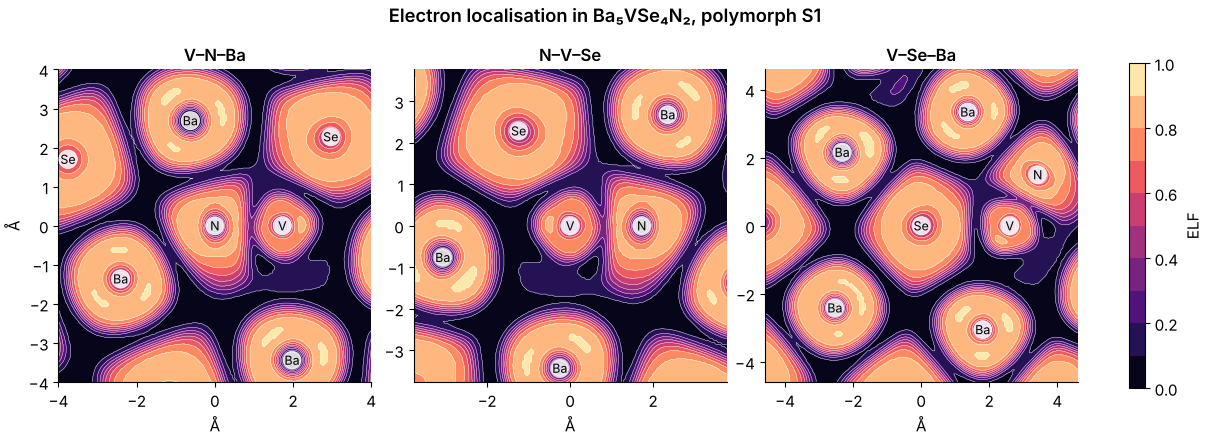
The electron localisation function of the valence electrons in planes through V–N–Ba, N–V–Se and V–Se–Ba. Atoms within 0.35 Å of a plane are labelled, and values inside their cores mean nothing. Any specks or ragged edges where the density is low are numerical noise.

VASP averages an electron's electrostatic energy in the smooth density over a small sphere round each nucleus. Between atoms of one element, a lower energy tends to bind the core electrons more tightly. It isn't a core level, which also feels exchange and correlation, and the true shape of the atom's own shells inside its sphere. So calculated core levels can split by more or less. These are VASP's values in eV, with the atoms in order of atomic number.

```
 average (electrostatic) potential at core
       1-120.8553       2-121.1415       3-121.1415       4-120.8553       5-102.0816
       6-102.0816       7 -57.4032       8 -57.6222       9 -57.6222      10 -57.4032
      11 -57.2142      12 -57.4245      13 -57.2142      14 -57.4245      15 -88.7618
      16 -88.4031      17 -88.4031      18 -88.7618      19 -88.3545      20 -88.3545
      21 -88.4443      22 -88.2642      23 -88.2642      24 -88.4443
```

| Site | Energy at the core (eV) | Below the element's mean (eV) | Madelung potential of the Bader charges (V) | Of the nominal charges (V) |
| --- | --- | --- | --- | --- |
| Ba1 | -88.762 | +0.32 | -10.75 | -15.82 |
| Ba2 | -88.403 | -0.04 | -11.47 | -17.06 |
| Ba3 | -88.355 | -0.09 | -10.94 | -14.41 |
| Ba4 | -88.444 | 0.00 | -11.42 | -17.25 |
| Ba5 | -88.264 | -0.18 | -10.79 | -14.73 |
| V | -102.082 | 0.00 | -21.07 | -43.47 |
| Se1 | -57.403 | -0.01 | +10.83 | +14.35 |
| Se2 | -57.622 | +0.21 | +10.83 | +18.06 |
| Se3 | -57.214 | -0.20 | +10.35 | +13.51 |
| Se4 | -57.425 | +0.01 | +10.93 | +14.52 |
| N1 | -120.855 | -0.14 | +15.64 | +32.16 |
| N2 | -121.141 | +0.14 | +17.23 | +37.84 |

The Madelung potentials are Ewald sums over point charges at the other nuclei. A higher one binds electrons more tightly, but it leaves out the atom's own charge and the shapes of its neighbours, so it need not follow small shifts. Their energy, E = ½ Σ qV, is -9.40 eV per atom with the Bader charges and -27.64 with the nominal ones.
